# Inelastic neutron scattering: ZnCr2CuI2Br8, polymorph S230

The nominal charges in ZnCr2CuI2Br8 are Zn +2, Cr +3, Cu +2, I -1 and Br -1.

The phonons here are calculated in the learned interatomic potential that was used for the structure search.

A neutron that creates a phonon loses that phonon's energy, so the scattering at each momentum transfer Q maps the spectrum. For one mode of angular frequency ω and eigenvector e, the strength is |Σ b·exp(−Q·U·Q/2)·(Q·e)/√m|²·(n + 1)·ħ/(2ω). Σ runs over the primitive cell's N atoms, b is the natural element's coherent scattering length in pymatgen's table, U the atom's mean square displacement, m its mass and n the mode's occupation. The dynamical matrix is taken at Q with the atoms' positions in its phases, so e already holds the phase factor through which the atoms interfere. S(Q, E) is the sum of the strengths in an energy bin, averaged over the directions of Q, and divided by N and by the bin's width. Modes under 0.1 THz are left out.

## Polymorph S230

The phonons are the learned potential's, from a supercell of 1456 atoms. In each of 40 shells of Q, 0.25 1/Å thick, 100 vectors were drawn at random. The table gives S(Q, E) in thousandths of fm² per meV and atom, averaged over ranges of Q in 1/Å. Empty rows are skipped. Below the optical modes the scattering comes from few of the vectors, and is the least sure. Warming fills the low modes, but its thermal factor also weakens every one-phonon line, so the warm spectrum can lie under the cold one at high energies.

| Energy (meV) | 20 K, Q 0 to 2 | 20 K, Q 2 to 4 | 20 K, Q 4 to 6 | 20 K, Q 6 to 8 | 20 K, Q 8 to 10 | 300 K, Q 2 to 10 |
| --- | --- | --- | --- | --- | --- | --- |
| 0.0 to 1.0 | 2.3 | 29.8 | 119.9 | 267.6 | 292.2 | 569.5 |
| 1.0 to 2.0 | 7.4 | 103.7 | 207.0 | 360.0 | 507.1 | 900.0 |
| 2.0 to 3.0 | 5.3 | 69.3 | 140.1 | 252.0 | 361.7 | 579.1 |
| 3.0 to 4.0 | 5.6 | 76.0 | 181.6 | 300.5 | 434.2 | 550.4 |
| 4.0 to 5.0 | 6.5 | 82.9 | 208.7 | 346.9 | 542.8 | 523.4 |
| 5.0 to 6.0 | 6.6 | 76.5 | 190.6 | 311.9 | 479.0 | 414.8 |
| 6.0 to 7.0 | 7.4 | 85.4 | 209.7 | 354.0 | 543.3 | 397.3 |
| 7.0 to 8.0 | 5.9 | 66.1 | 150.6 | 278.1 | 437.1 | 299.3 |
| 8.0 to 9.0 | 4.5 | 47.2 | 109.6 | 182.6 | 282.6 | 189.7 |
| 9.0 to 10.0 | 3.5 | 32.9 | 82.4 | 147.2 | 223.3 | 139.8 |
| 10.0 to 11.0 | 5.0 | 44.8 | 113.2 | 200.3 | 305.1 | 179.3 |
| 11.0 to 12.0 | 5.1 | 46.9 | 115.7 | 210.6 | 307.4 | 170.1 |
| 12.0 to 13.0 | 4.7 | 37.8 | 102.8 | 172.7 | 274.4 | 144.4 |
| 13.0 to 14.0 | 2.8 | 20.4 | 50.2 | 97.6 | 138.8 | 64.8 |
| 14.0 to 15.0 | 2.8 | 18.3 | 47.7 | 88.3 | 126.7 | 58.6 |
| 15.0 to 16.0 | 4.0 | 26.3 | 67.3 | 130.6 | 183.9 | 86.7 |
| 16.0 to 17.0 | 1.8 | 15.1 | 35.8 | 65.5 | 97.3 | 42.6 |
| 17.0 to 18.0 | 3.3 | 24.3 | 61.2 | 112.2 | 172.3 | 75.4 |
| 18.0 to 19.0 | 2.8 | 22.7 | 57.8 | 103.8 | 147.2 | 66.1 |
| 19.0 to 20.0 | 2.0 | 14.5 | 36.7 | 65.6 | 108.2 | 43.1 |
| 20.0 to 21.0 | 2.5 | 13.4 | 35.4 | 65.7 | 95.3 | 31.5 |
| 21.0 to 22.0 | 4.4 | 21.6 | 63.4 | 113.2 | 164.9 | 59.0 |
| 22.0 to 23.0 | 1.4 | 8.3 | 24.2 | 40.3 | 62.6 | 22.8 |
| 23.0 to 24.0 | 0.9 | 4.4 | 11.2 | 23.0 | 31.6 | 11.1 |
| 24.0 to 25.0 | 0.3 | 1.5 | 5.0 | 9.1 | 11.9 | 4.0 |
| 25.0 to 26.0 | 1.6 | 6.2 | 17.5 | 32.9 | 46.4 | 14.1 |
| 26.0 to 27.0 | 0.9 | 3.8 | 10.7 | 21.8 | 29.9 | 9.0 |
| 27.0 to 28.0 | 1.9 | 6.2 | 18.4 | 34.8 | 50.9 | 14.3 |
| 28.0 to 29.0 | 1.9 | 7.7 | 23.0 | 40.1 | 55.8 | 14.4 |
| 29.0 to 30.0 | 2.6 | 8.7 | 23.9 | 48.0 | 70.2 | 20.2 |
| 30.0 to 31.0 | 1.3 | 5.4 | 15.9 | 30.9 | 43.6 | 13.9 |
| 31.0 to 32.0 | 0.7 | 2.6 | 7.5 | 14.4 | 20.2 | 6.8 |
| 32.0 to 33.0 | 0.9 | 3.7 | 10.7 | 21.0 | 30.9 | 10.6 |
| 33.0 to 34.0 | 0.6 | 2.6 | 7.0 | 14.9 | 22.0 | 7.2 |
| 34.0 to 35.0 | 0.3 | 1.3 | 3.6 | 7.3 | 13.0 | 3.8 |
| 35.0 to 36.0 | 0.7 | 2.3 | 6.0 | 10.8 | 17.2 | 5.7 |
| 36.0 to 37.0 | 0.7 | 2.2 | 6.8 | 13.3 | 20.7 | 6.9 |
| 37.0 to 38.0 | 0.3 | 1.2 | 3.8 | 7.4 | 11.9 | 3.6 |
| 38.0 to 39.0 | 0.1 | 0.4 | 1.3 | 2.2 | 3.3 | 1.0 |

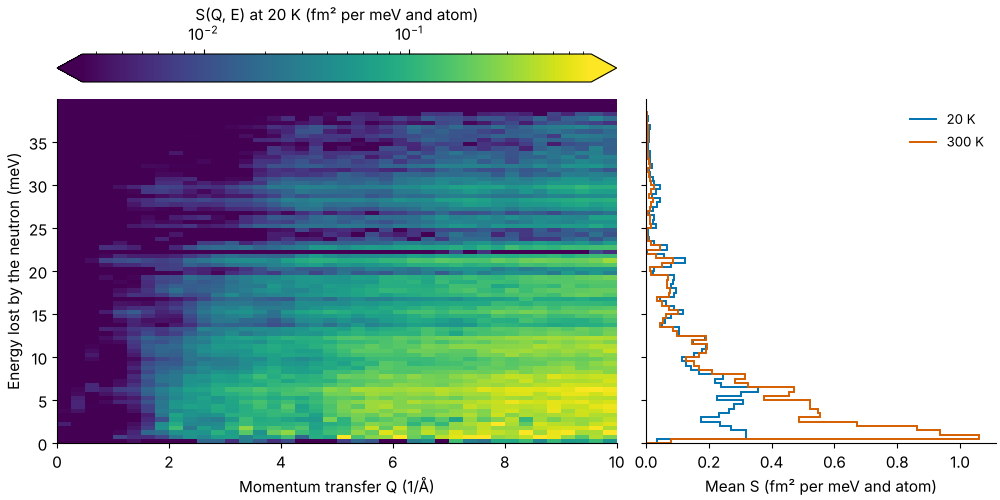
The coherent one-phonon scattering by a powder of S230 at 20 K (left, on a logarithmic scale), and its mean over Q from 2 to 10 1/Å at two temperatures (right). The speckle comes from sampling 100 vectors in each shell of Q.

These are the peaks of the mean spectrum at 20 K. A peak is a bin, 0.50 meV wide, that stands over three combined standard errors above the dip between it and any higher one. The search starts after the first bin that lies wholly above 0.1 THz, and at most the ten highest are listed.

| Energy (meV) | THz | S (fm² per meV and atom) | Standard error of S over ten batches of directions |
| --- | --- | --- | --- |
| 4.7 | 1.15 | 0.3094 | ±0.0070 |
| 6.2 | 1.51 | 0.3566 | ±0.0072 |
| 7.7 | 1.87 | 0.2463 | ±0.0048 |
| 11.2 | 2.72 | 0.1898 | ±0.0037 |
| 12.2 | 2.96 | 0.1887 | ±0.0039 |
| 15.2 | 3.69 | 0.1165 | ±0.0024 |
| 17.7 | 4.29 | 0.0951 | ±0.0037 |
| 19.2 | 4.65 | 0.0904 | ±0.0018 |
| 21.2 | 5.14 | 0.1250 | ±0.0021 |
| 22.7 | 5.50 | 0.0657 | ±0.0013 |

## Limits

As a test, six supercells were drawn from the harmonic phonons' own distribution of displacements, with zero-point motion. This is the rms force that the harmonic constants miss in them, as a share of the whole, at the first of 100, 300 and 600 K where it passes 40%. The test's supercell is smaller than the phonons', and has harmonic constants of its own. A large share need not shift an element's mean frequency much.

| T (K) | All atoms of S230 | Cr | Cu | Zn | Br | I |
| --- | --- | --- | --- | --- | --- | --- |
| 300 | 27% | 21% | 45% | 31% | 25% | 38% |

The bars cover the sampling alone. Incoherent scattering, absorption, scattering by several phonons and the modes' widths are left out, as is which Q and E an instrument can reach. For Cu in S230 45% of the rms force isn't harmonic at 300 K, so that element's motion is rough from there. No separate long-range electric term is added to the phonons, so the splitting of longitudinal from transverse optical modes is missing at Γ and rough near it. The potential has no spins, and magnetic scattering is left out.
